# Raman spectra of a single crystal: GdMnSbO5, polymorph S2

The nominal charges in GdMnSbO5 are Gd +3, Mn +2, Sb +5 and O -2.

The modes are from r²SCAN+rVV10 with a Hubbard U of 3.2 eV on Gd and 3.65 eV on Mn, and the response to a field from HSE06, in our DFT code. The log of the vibrations tells of the spins and the U.

A single crystal shows a mode's Raman tensor entry by entry. With the laser polarised along i and the analyser along j, a line's area goes as the square of the entry ij, summed over a degenerate mode's partners, times (ν₀ − ν)⁴ (n + 1)/ν, as in a powder. So turning the crystal sorts the lines by symmetry. The tensors are those calculated for the Raman spectrum, in the Cartesian axes of the relaxed cell, and are printed in its log.

The largest area is that of the mode at 651 cm⁻¹ (A1) in the geometry zz, where the squared entry is 17.7341 Å⁴/amu. With that as 100, at 532 nm and 300 K, the areas are:

| cm⁻¹ | Symmetry | xx | yy | zz | yz | xz | xy |
| --- | --- | --- | --- | --- | --- | --- | --- |
| 80.3 | A1 | 0.6 | 6.6 | 0.0 | 0.0 | 0.0 | 0.0 |
| 82.5 | A2 | 0.0 | 0.0 | 0.0 | 0.0 | 0.0 | 0.3 |
| 90.2 | A2 | 0.0 | 0.0 | 0.0 | 0.0 | 0.0 | 0.4 |
| 91.4 | B1 | 0.0 | 0.0 | 0.0 | 0.7 | 0.0 | 0.0 |
| 93.3 | A1 | 0.1 | 2.4 | 3.0 | 0.0 | 0.0 | 0.0 |
| 104.2 | B2 | 0.0 | 0.0 | 0.0 | 0.0 | 0.4 | 0.0 |
| 105.7 | A2 | 0.0 | 0.0 | 0.0 | 0.0 | 0.0 | 0.3 |
| 111.6 | B2 | 0.0 | 0.0 | 0.0 | 0.0 | 1.0 | 0.0 |
| 114.9 | A1 | 0.7 | 2.0 | 19.3 | 0.0 | 0.0 | 0.0 |
| 119.2 | B1 | 0.0 | 0.0 | 0.0 | 0.2 | 0.0 | 0.0 |
| 126.1 | A1 | 0.6 | 3.0 | 7.2 | 0.0 | 0.0 | 0.0 |
| 126.2 | B1 | 0.0 | 0.0 | 0.0 | 0.3 | 0.0 | 0.0 |
| 146.1 | B1 | 0.0 | 0.0 | 0.0 | 0.1 | 0.0 | 0.0 |
| 147.1 | A2 | 0.0 | 0.0 | 0.0 | 0.0 | 0.0 | 2.1 |
| 154.2 | B2 | 0.0 | 0.0 | 0.0 | 0.0 | 0.0 | 0.0 |
| 154.8 | A2 | 0.0 | 0.0 | 0.0 | 0.0 | 0.0 | 0.4 |
| 160.2 | A1 | 1.0 | 2.1 | 1.6 | 0.0 | 0.0 | 0.0 |
| 161.0 | A2 | 0.0 | 0.0 | 0.0 | 0.0 | 0.0 | 0.0 |
| 161.6 | B2 | 0.0 | 0.0 | 0.0 | 0.0 | 0.0 | 0.0 |
| 167.0 | B1 | 0.0 | 0.0 | 0.0 | 0.0 | 0.0 | 0.0 |
| 179.9 | B1 | 0.0 | 0.0 | 0.0 | 0.0 | 0.0 | 0.0 |
| 188.0 | A1 | 0.4 | 1.3 | 3.8 | 0.0 | 0.0 | 0.0 |
| 191.1 | B2 | 0.0 | 0.0 | 0.0 | 0.0 | 0.6 | 0.0 |
| 193.0 | B1 | 0.0 | 0.0 | 0.0 | 1.4 | 0.0 | 0.0 |
| 198.9 | A1 | 0.7 | 1.3 | 5.7 | 0.0 | 0.0 | 0.0 |
| 202.5 | A2 | 0.0 | 0.0 | 0.0 | 0.0 | 0.0 | 7.1 |
| 204.3 | B2 | 0.0 | 0.0 | 0.0 | 0.0 | 2.4 | 0.0 |
| 216.0 | B2 | 0.0 | 0.0 | 0.0 | 0.0 | 7.3 | 0.0 |
| 216.6 | A1 | 0.1 | 0.9 | 2.3 | 0.0 | 0.0 | 0.0 |
| 218.8 | A2 | 0.0 | 0.0 | 0.0 | 0.0 | 0.0 | 2.4 |
| 238.1 | B1 | 0.0 | 0.0 | 0.0 | 4.8 | 0.0 | 0.0 |
| 242.3 | A2 | 0.0 | 0.0 | 0.0 | 0.0 | 0.0 | 1.4 |
| 246.7 | B1 | 0.0 | 0.0 | 0.0 | 0.0 | 0.0 | 0.0 |
| 250.9 | B2 | 0.0 | 0.0 | 0.0 | 0.0 | 2.0 | 0.0 |
| 255.4 | A1 | 0.3 | 1.5 | 0.0 | 0.0 | 0.0 | 0.0 |
| 262.8 | B2 | 0.0 | 0.0 | 0.0 | 0.0 | 0.0 | 0.0 |
| 264.3 | A2 | 0.0 | 0.0 | 0.0 | 0.0 | 0.0 | 1.2 |
| 278.8 | A1 | 0.0 | 9.6 | 1.5 | 0.0 | 0.0 | 0.0 |
| 281.7 | B2 | 0.0 | 0.0 | 0.0 | 0.0 | 1.2 | 0.0 |
| 286.1 | A2 | 0.0 | 0.0 | 0.0 | 0.0 | 0.0 | 2.4 |
| 290.5 | B1 | 0.0 | 0.0 | 0.0 | 20.4 | 0.0 | 0.0 |
| 294.8 | A2 | 0.0 | 0.0 | 0.0 | 0.0 | 0.0 | 4.7 |
| 299.5 | B1 | 0.0 | 0.0 | 0.0 | 0.0 | 0.0 | 0.0 |
| 303.5 | A1 | 0.5 | 0.3 | 3.2 | 0.0 | 0.0 | 0.0 |
| 312.3 | B2 | 0.0 | 0.0 | 0.0 | 0.0 | 0.0 | 0.0 |
| 321.5 | A1 | 0.2 | 4.2 | 1.2 | 0.0 | 0.0 | 0.0 |
| 325.5 | B1 | 0.0 | 0.0 | 0.0 | 2.2 | 0.0 | 0.0 |
| 332.2 | A1 | 1.5 | 0.3 | 18.6 | 0.0 | 0.0 | 0.0 |
| 336.3 | A2 | 0.0 | 0.0 | 0.0 | 0.0 | 0.0 | 9.3 |
| 340.1 | B2 | 0.0 | 0.0 | 0.0 | 0.0 | 4.4 | 0.0 |
| 345.4 | B2 | 0.0 | 0.0 | 0.0 | 0.0 | 0.0 | 0.0 |
| 350.5 | B1 | 0.0 | 0.0 | 0.0 | 5.8 | 0.0 | 0.0 |
| 351.5 | A2 | 0.0 | 0.0 | 0.0 | 0.0 | 0.0 | 4.4 |
| 361.3 | A1 | 1.1 | 6.6 | 42.5 | 0.0 | 0.0 | 0.0 |
| 383.7 | A2 | 0.0 | 0.0 | 0.0 | 0.0 | 0.0 | 1.7 |
| 385.1 | B2 | 0.0 | 0.0 | 0.0 | 0.0 | 14.5 | 0.0 |
| 388.7 | B1 | 0.0 | 0.0 | 0.0 | 1.4 | 0.0 | 0.0 |
| 398.1 | A1 | 0.7 | 0.8 | 19.0 | 0.0 | 0.0 | 0.0 |
| 399.1 | B1 | 0.0 | 0.0 | 0.0 | 5.7 | 0.0 | 0.0 |
| 416.5 | A1 | 6.4 | 0.0 | 29.5 | 0.0 | 0.0 | 0.0 |
| 425.8 | A2 | 0.0 | 0.0 | 0.0 | 0.0 | 0.0 | 1.1 |
| 436.7 | B2 | 0.0 | 0.0 | 0.0 | 0.0 | 0.0 | 0.0 |
| 451.2 | B2 | 0.0 | 0.0 | 0.0 | 0.0 | 7.0 | 0.0 |
| 455.7 | B1 | 0.0 | 0.0 | 0.0 | 0.3 | 0.0 | 0.0 |
| 460.0 | A2 | 0.0 | 0.0 | 0.0 | 0.0 | 0.0 | 1.7 |
| 466.3 | B2 | 0.0 | 0.0 | 0.0 | 0.0 | 5.0 | 0.0 |
| 474.2 | A1 | 23.9 | 0.0 | 1.4 | 0.0 | 0.0 | 0.0 |
| 479.0 | A2 | 0.0 | 0.0 | 0.0 | 0.0 | 0.0 | 5.1 |
| 495.2 | A1 | 16.8 | 2.6 | 17.3 | 0.0 | 0.0 | 0.0 |
| 495.4 | B1 | 0.0 | 0.0 | 0.0 | 1.5 | 0.0 | 0.0 |
| 505.6 | B1 | 0.0 | 0.0 | 0.0 | 6.8 | 0.0 | 0.0 |
| 538.8 | A2 | 0.0 | 0.0 | 0.0 | 0.0 | 0.0 | 1.5 |
| 538.8 | A1 | 4.4 | 2.0 | 4.4 | 0.0 | 0.0 | 0.0 |
| 548.2 | B2 | 0.0 | 0.0 | 0.0 | 0.0 | 1.3 | 0.0 |
| 554.2 | A2 | 0.0 | 0.0 | 0.0 | 0.0 | 0.0 | 1.0 |
| 563.0 | B2 | 0.0 | 0.0 | 0.0 | 0.0 | 1.4 | 0.0 |
| 579.0 | B2 | 0.0 | 0.0 | 0.0 | 0.0 | 0.9 | 0.0 |
| 582.8 | B1 | 0.0 | 0.0 | 0.0 | 1.3 | 0.0 | 0.0 |
| 589.6 | A2 | 0.0 | 0.0 | 0.0 | 0.0 | 0.0 | 0.0 |
| 604.7 | A1 | 50.1 | 16.9 | 33.5 | 0.0 | 0.0 | 0.0 |
| 608.7 | B1 | 0.0 | 0.0 | 0.0 | 1.0 | 0.0 | 0.0 |
| 619.8 | A1 | 1.4 | 2.4 | 0.1 | 0.0 | 0.0 | 0.0 |
| 621.7 | A2 | 0.0 | 0.0 | 0.0 | 0.0 | 0.0 | 0.6 |
| 625.1 | B2 | 0.0 | 0.0 | 0.0 | 0.0 | 0.0 | 0.0 |
| 640.2 | A2 | 0.0 | 0.0 | 0.0 | 0.0 | 0.0 | 0.1 |
| 645.5 | B2 | 0.0 | 0.0 | 0.0 | 0.0 | 0.3 | 0.0 |
| 651.1 | A1 | 64.1 | 67.1 | 100.0 | 0.0 | 0.0 | 0.0 |
| 651.4 | B1 | 0.0 | 0.0 | 0.0 | 0.0 | 0.0 | 0.0 |
| 673.0 | B1 | 0.0 | 0.0 | 0.0 | 0.6 | 0.0 | 0.0 |
| 697.9 | A1 | 51.6 | 53.8 | 97.8 | 0.0 | 0.0 | 0.0 |
| 705.6 | B1 | 0.0 | 0.0 | 0.0 | 0.7 | 0.0 | 0.0 |
| 711.9 | B2 | 0.0 | 0.0 | 0.0 | 0.0 | 0.1 | 0.0 |
| 716.3 | A2 | 0.0 | 0.0 | 0.0 | 0.0 | 0.0 | 1.2 |

The polar modes' values are for transverse waves, and a geometry that makes a longitudinal or an oblique wave would shift them.

The Raman tensors are static ones, which hold for a laser well below the crystal's electronic transitions. On its k-mesh, r²SCAN+rVV10+U gives a gap of 2.45 eV and a smallest direct gap of 2.50 eV. The HSE06 run for the field gives a gap of 2.92 eV on its own mesh. The laser's 2.33 eV is 0.12 eV below the smallest calculated gap, where the approach to resonance can already strengthen some lines more than others.

These gaps are only a guide to where absorption starts, since semilocal functionals tend to make gaps too small, a k-mesh can miss the band edges, and excitons are left out. The modes' frequencies and symmetries don't depend on the laser, but the strengths are those of scattering far from resonance, and a spectrum measured with this laser may have different ones.

A band gap doesn't give the energies of any transitions within the f shell of Gd and the d shell of Mn, which can lie below it. One near the laser's energy could change the lines' strengths.

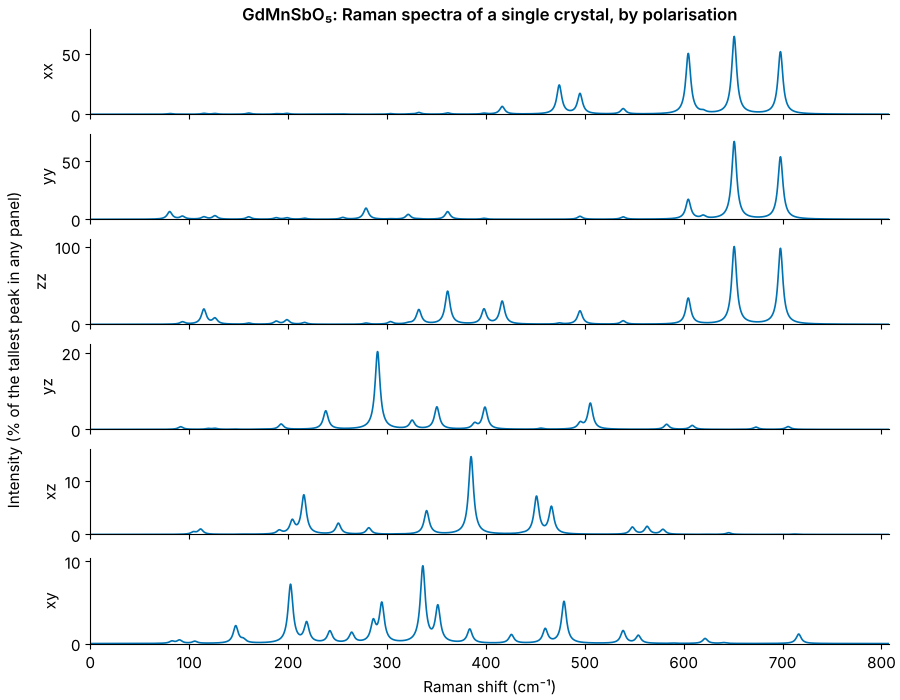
The Raman spectra of a single crystal of polymorph S2 of GdMnSbO5 at 532 nm and 300 K, with resonance left out. Each panel's two letters are the Cartesian axes along which the incoming and the scattered light are polarised, and each has its own scale. Lines are drawn 6 cm⁻¹ wide.
